# Absorption with the atoms in motion: AlAg10B5Se6S8, polymorph F1

The nominal charges in AlAg10B5Se6S8 are Al +3, Ag +1, B +3, Se -2 and S -2.

## Absorption with the atoms in motion, of AlAg10B5Se6S8 in polymorph F1

Structure: F1-1 (P1), 30 atoms, which stands for 94% of the polymorph's weight at 300 K; these results are for that ordering alone

Displacing a supercell's atoms lets light drive transitions that the static crystal forbids, by momentum or by symmetry, and it shifts and smears the allowed ones. So the independent-particle spectrum of the main supercell of 90 atoms, from the calculation of the gap against temperature, is compared at rest and as displaced for 300 K. Each is VASP's, in r²SCAN+rVV10 at the held density, on a 3×3×3 mesh of 14 distinct wave vectors, with Gaussians of 0.1 eV. It is used up to 5.25 eV, within which the empty bands cover every transition. The density comes from one wave vector and the mesh need not have the crystal's symmetry, so directions that should be alike can differ a little.

### At rest

The least gap on the mesh is 1.2485 eV. VASP printed these diagonal components:

```
  frequency dependent IMAGINARY DIELECTRIC FUNCTION (independent particle, no local field effects) density-density
     E(ev)      X         Y         Z
    0.500000    0.000000    0.000000    0.000000
    0.600000    0.000000    0.000000    0.000000
    0.700000    0.000000    0.000000    0.000000
    0.800000    0.000000    0.000000    0.000000
    0.900000    0.000000    0.000000    0.000000
    1.000000    0.000000    0.000000    0.000000
    1.100000    0.000132    0.000156    0.000002
    1.200000    0.010707    0.012680    0.000167
    1.300000    0.117919    0.139645    0.002006
    1.400000    0.183874    0.217532    0.019668
    1.500000    0.155030    0.187078    0.224319
    1.600000    0.411245    0.527334    0.436750
    1.700000    0.533135    0.874785    0.333695
    1.800000    0.578281    1.304963    0.954561
    1.900000    1.181862    1.798386    1.882191
    2.000000    1.658184    2.111851    2.717522
    2.100000    2.051512    2.082721    3.230019
    2.200000    2.025545    1.980994    3.209099
    2.300000    2.403110    2.422253    3.560241
    2.400000    3.078294    2.936992    4.212356
    2.500000    3.210816    2.863872    4.554057
    2.600000    3.598766    3.334827    5.323000
    2.700000    4.352010    4.041952    5.969572
    2.800000    4.941352    4.496364    6.305297
    2.900000    5.107011    4.775170    6.245975
    3.000000    5.430274    5.490136    5.820599
    3.100000    5.808886    5.960942    5.733224
    3.200000    5.827912    5.655610    5.945052
    3.300000    5.976719    5.717909    6.738014
    3.400000    5.534034    5.690661    6.801296
    3.500000    5.161770    6.079475    6.919139
    3.600000    5.137078    6.068442    6.788990
    3.700000    5.628546    6.160860    6.893701
    3.800000    5.676520    5.983006    6.808201
    3.900000    5.557710    6.145810    6.357544
    4.000000    5.733181    6.582925    6.016052
    4.100000    5.969111    6.509442    5.579496
    4.200000    6.667902    6.498903    5.979466
    4.300000    6.940287    6.366294    6.498621
    4.400000    6.501664    6.477143    6.418567
    4.500000    6.365098    6.919987    6.898383
    4.600000    6.659881    7.052041    7.211100
    4.700000    6.631438    7.048226    7.127537
    4.800000    6.460271    7.276601    6.908503
    4.900000    6.696690    7.604274    7.117027
    5.000000    6.880523    7.779262    7.386589
    5.100000    6.876153    7.718189    7.502872
    5.200000    6.854180    7.222370    7.435972
```

### At 300 K, pattern 1, forward

The least gap on the mesh is 1.1246 eV. VASP printed these diagonal components:

```
  frequency dependent IMAGINARY DIELECTRIC FUNCTION (independent particle, no local field effects) density-density
     E(ev)      X         Y         Z
    0.500000    0.000000    0.000000    0.000000
    0.600000    0.000000    0.000000    0.000000
    0.700000    0.000000    0.000000    0.000000
    0.800000    0.000000    0.000002    0.000000
    0.900000    0.000025    0.000416    0.000035
    1.000000    0.001046    0.013627    0.001183
    1.100000    0.023251    0.062198    0.008519
    1.200000    0.234535    0.059689    0.042375
    1.300000    0.419342    0.089297    0.067640
    1.400000    0.349469    0.325580    0.106068
    1.500000    0.585118    0.608412    0.361928
    1.600000    0.962411    0.770683    0.856440
    1.700000    1.263488    1.123101    1.766082
    1.800000    1.489925    1.613178    2.347188
    1.900000    1.835883    1.886892    2.516184
    2.000000    1.924068    1.999071    2.632551
    2.100000    2.164843    2.148923    2.898705
    2.200000    2.698650    2.398981    3.179618
    2.300000    3.291046    2.580269    3.695306
    2.400000    3.787600    2.783890    4.127043
    2.500000    3.921610    3.341130    4.814513
    2.600000    4.152047    3.878641    5.475790
    2.700000    4.752503    4.347956    6.083619
    2.800000    5.173729    4.634585    6.565373
    2.900000    5.515600    4.733222    6.552889
    3.000000    5.684929    4.991317    6.371128
    3.100000    5.634137    5.320050    6.492633
    3.200000    5.540683    5.417353    6.512958
    3.300000    5.507002    5.485506    6.685411
    3.400000    5.624724    5.499202    6.721212
    3.500000    5.902587    5.850598    6.834066
    3.600000    6.061728    6.066427    6.962199
    3.700000    5.969823    6.111941    6.915899
    3.800000    6.084962    6.525416    6.889280
    3.900000    6.298714    6.638926    6.663998
    4.000000    6.192420    6.666962    6.503982
    4.100000    6.279995    6.620081    6.478873
    4.200000    6.547932    6.624323    6.579053
    4.300000    6.808009    6.657251    6.607907
    4.400000    6.744431    6.949821    7.024686
    4.500000    6.668240    7.345825    7.315801
    4.600000    6.639731    7.393887    7.266555
    4.700000    6.757787    7.428759    7.319535
    4.800000    6.805776    7.548056    7.240927
    4.900000    6.861830    7.466815    7.097780
    5.000000    7.078702    7.408331    7.034757
    5.100000    7.194680    7.609355    7.231553
    5.200000    7.041402    7.562180    7.340281
```

### At 300 K, pattern 1, reversed

The least gap on the mesh is 1.0986 eV. VASP printed these diagonal components:

```
  frequency dependent IMAGINARY DIELECTRIC FUNCTION (independent particle, no local field effects) density-density
     E(ev)      X         Y         Z
    0.500000    0.000000    0.000000    0.000000
    0.600000    0.000000    0.000000    0.000000
    0.700000    0.000000    0.000000    0.000000
    0.800000    0.000000    0.000000    0.000000
    0.900000    0.000028    0.000198    0.000009
    1.000000    0.002179    0.014011    0.000695
    1.100000    0.027760    0.149641    0.009741
    1.200000    0.067265    0.276039    0.031045
    1.300000    0.047486    0.185062    0.131158
    1.400000    0.124748    0.596377    0.533775
    1.500000    0.343366    1.184874    0.719296
    1.600000    0.691648    1.330223    1.289185
    1.700000    1.042154    1.377744    2.231609
    1.800000    1.540445    1.629041    2.819654
    1.900000    2.007924    2.031175    2.977676
    2.000000    2.237583    2.236326    2.944556
    2.100000    2.364582    2.270292    3.147293
    2.200000    2.392869    2.580250    3.287879
    2.300000    3.069097    3.050066    3.775371
    2.400000    3.687397    3.455380    4.312743
    2.500000    3.894315    3.651773    4.396931
    2.600000    4.067654    4.019134    4.699346
    2.700000    4.467855    4.691795    5.467219
    2.800000    4.644007    5.038240    5.928998
    2.900000    4.756130    5.160702    6.196129
    3.000000    5.172485    5.425801    6.545339
    3.100000    5.479440    5.539016    6.957452
    3.200000    5.543233    5.787879    6.968205
    3.300000    5.585079    5.936558    6.883540
    3.400000    5.592160    6.038688    6.825438
    3.500000    5.828267    6.340151    6.624725
    3.600000    6.091711    6.293708    6.544284
    3.700000    6.155697    6.311911    6.308698
    3.800000    6.080132    6.315960    6.339855
    3.900000    6.232445    6.419734    6.372808
    4.000000    6.189658    6.581789    6.333994
    4.100000    6.217548    6.564174    6.461941
    4.200000    6.395460    6.576987    6.616911
    4.300000    6.522734    6.744947    6.687149
    4.400000    6.437559    6.745906    6.623130
    4.500000    6.579073    6.777269    6.839369
    4.600000    6.712879    6.999518    7.056682
    4.700000    6.629352    7.137102    7.057977
    4.800000    6.743233    7.136936    7.134164
    4.900000    6.803990    7.395462    7.134821
    5.000000    6.835230    7.576542    7.225594
    5.100000    6.795137    7.520880    7.250836
    5.200000    6.848187    7.431384    7.154470
```

### At 300 K, pattern 2, forward

The least gap on the mesh is 1.2198 eV. VASP printed these diagonal components:

```
  frequency dependent IMAGINARY DIELECTRIC FUNCTION (independent particle, no local field effects) density-density
     E(ev)      X         Y         Z
    0.500000    0.000000    0.000000    0.000000
    0.600000    0.000000    0.000000    0.000000
    0.700000    0.000000    0.000000    0.000000
    0.800000    0.000000    0.000000    0.000000
    0.900000    0.000000    0.000002    0.000000
    1.000000    0.000038    0.000509    0.000003
    1.100000    0.001166    0.015111    0.000132
    1.200000    0.008867    0.061753    0.001240
    1.300000    0.088228    0.051927    0.019769
    1.400000    0.262006    0.102802    0.220255
    1.500000    0.243319    0.317673    0.454766
    1.600000    0.458889    0.601532    0.619742
    1.700000    0.954597    1.080949    1.438490
    1.800000    1.337044    1.562687    2.121137
    1.900000    1.680932    1.767186    2.376178
    2.000000    1.830654    1.889128    3.052067
    2.100000    1.862967    1.956653    3.675535
    2.200000    2.396875    2.307978    4.236090
    2.300000    3.254254    2.701653    4.844544
    2.400000    3.816211    3.170839    4.919261
    2.500000    4.164983    3.767021    5.549742
    2.600000    4.491969    4.205955    6.581859
    2.700000    4.761197    4.529480    6.742578
    2.800000    5.051636    4.918163    6.417877
    2.900000    5.122974    5.147615    6.071275
    3.000000    5.529529    5.520534    5.818876
    3.100000    5.855162    5.607746    5.779307
    3.200000    5.916190    5.517226    6.355666
    3.300000    5.658227    5.374064    6.489658
    3.400000    5.501505    5.446968    6.382545
    3.500000    5.693184    5.659914    6.461416
    3.600000    5.989938    5.707951    6.385792
    3.700000    6.154743    5.988821    6.421844
    3.800000    6.266179    6.151728    6.508569
    3.900000    6.219097    6.325905    6.582806
    4.000000    6.260633    6.607087    6.686880
    4.100000    6.358794    6.544054    6.796222
    4.200000    6.628018    6.828727    6.788956
    4.300000    6.873163    7.072514    6.816613
    4.400000    6.797059    7.062038    6.809019
    4.500000    6.712565    7.199024    7.001723
    4.600000    6.925303    7.241910    7.081510
    4.700000    7.069813    7.301271    7.046201
    4.800000    7.066362    7.288954    7.038892
    4.900000    6.974006    7.422711    7.118227
    5.000000    6.740384    7.470940    7.323730
    5.100000    6.736566    7.517084    7.475999
    5.200000    6.816159    7.581878    7.357744
```

### At 300 K, pattern 2, reversed

The least gap on the mesh is 1.1579 eV. VASP printed these diagonal components:

```
  frequency dependent IMAGINARY DIELECTRIC FUNCTION (independent particle, no local field effects) density-density
     E(ev)      X         Y         Z
    0.500000    0.000000    0.000000    0.000000
    0.600000    0.000000    0.000000    0.000000
    0.700000    0.000000    0.000000    0.000000
    0.800000    0.000000    0.000000    0.000000
    0.900000    0.000000    0.000000    0.000000
    1.000000    0.000025    0.000118    0.000005
    1.100000    0.002653    0.012220    0.000589
    1.200000    0.038670    0.171974    0.010393
    1.300000    0.081167    0.334142    0.045348
    1.400000    0.067070    0.163520    0.218123
    1.500000    0.181912    0.419741    0.400759
    1.600000    0.403522    1.075432    0.439602
    1.700000    0.674422    1.294531    0.891434
    1.800000    0.787754    1.429374    1.679347
    1.900000    1.088533    1.830316    2.225605
    2.000000    1.609563    2.088499    2.625861
    2.100000    2.208553    2.271125    3.076687
    2.200000    2.435990    2.745624    3.311151
    2.300000    2.775419    3.247073    3.526190
    2.400000    3.498396    3.645239    4.104127
    2.500000    4.058602    4.212184    4.877161
    2.600000    4.556355    4.527672    5.343530
    2.700000    4.840218    4.581061    5.679695
    2.800000    5.348933    4.918726    5.973977
    2.900000    5.869894    5.613485    6.143512
    3.000000    5.964444    5.865509    6.208529
    3.100000    6.136588    5.864125    6.440896
    3.200000    6.079826    5.872642    6.712671
    3.300000    5.941142    6.024300    6.821830
    3.400000    5.749379    6.384955    6.922227
    3.500000    5.662132    6.230143    6.898472
    3.600000    5.764945    6.073593    6.627224
    3.700000    5.875074    6.083539    6.506918
    3.800000    5.874501    6.275210    6.497756
    3.900000    5.981631    6.499172    6.503393
    4.000000    6.209437    6.660304    6.471840
    4.100000    6.214372    6.781574    6.374896
    4.200000    6.315490    6.826258    6.483407
    4.300000    6.370473    6.790841    6.708832
    4.400000    6.422439    6.756519    6.844327
    4.500000    6.416993    6.955821    7.076094
    4.600000    6.372380    7.081519    7.163026
    4.700000    6.379439    7.074997    7.214544
    4.800000    6.497610    7.292167    7.175677
    4.900000    6.700380    7.344043    7.276626
    5.000000    6.781848    7.278248    7.512987
    5.100000    6.786325    7.484750    7.479216
    5.200000    6.836019    7.352876    7.192374
```

### The onset and the weight

VASP's data file has the same curves more finely. Averaged over the three directions, over steps of 0.02 eV, and over each pair of arrangements, they are:

```
E (eV), at rest, pattern 1, pattern 2
0.90 0.0000 0.0001 0.0000
0.92 0.0000 0.0003 0.0000
0.94 0.0000 0.0007 0.0000
0.96 0.0000 0.0015 0.0000
0.98 0.0000 0.0030 0.0000
1.00 0.0000 0.0055 0.0001
1.02 0.0000 0.0096 0.0003
1.04 0.0000 0.0156 0.0007
1.06 0.0000 0.0239 0.0014
1.08 0.0000 0.0344 0.0029
1.10 0.0001 0.0470 0.0054
1.12 0.0003 0.0610 0.0095
1.14 0.0008 0.0760 0.0158
1.16 0.0018 0.0910 0.0245
1.18 0.0039 0.1054 0.0357
1.20 0.0080 0.1183 0.0489
1.22 0.0151 0.1290 0.0630
1.24 0.0264 0.1372 0.0764
1.26 0.0424 0.1432 0.0879
1.28 0.0630 0.1488 0.0968
1.30 0.0865 0.1571 0.1034
1.32 0.1099 0.1718 0.1094
1.34 0.1294 0.1965 0.1173
1.36 0.1414 0.2333 0.1296
1.38 0.1445 0.2819 0.1480
1.40 0.1401 0.3397 0.1726
1.42 0.1326 0.4022 0.2024
1.44 0.1282 0.4651 0.2351
1.46 0.1336 0.5250 0.2688
1.48 0.1536 0.5807 0.3024
1.50 0.1897 0.6339 0.3366
1.52 0.2395 0.6883 0.3736
1.54 0.2977 0.7481 0.4165
1.56 0.3574 0.8168 0.4679
1.58 0.4121 0.8957 0.5292
1.60 0.4577 0.9838 0.6003
1.62 0.4928 1.0786 0.6801
1.64 0.5185 1.1764 0.7671
1.66 0.5383 1.2747 0.8598
1.68 0.5572 1.3718 0.9567
1.70 0.5813 1.4672 1.0557
1.72 0.6171 1.5610 1.1539
1.74 0.6701 1.6528 1.2481
1.76 0.7431 1.7417 1.3353
1.78 0.8362 1.8265 1.4143
1.80 0.9468 1.9062 1.4859
1.82 1.0708 1.9802 1.5527
1.84 1.2043 2.0481 1.6183
1.86 1.3432 2.1095 1.6855
1.88 1.4834 2.1634 1.7556
1.90 1.6203 2.2087 1.8282
1.92 1.7496 2.2446 1.9017
1.94 1.8683 2.2716 1.9745
1.96 1.9757 2.2921 2.0456
1.98 2.0729 2.3099 2.1148
2.00 2.1621 2.3294 2.1826
2.02 2.2441 2.3539 2.2489
2.04 2.3176 2.3846 2.3141
2.06 2.3796 2.4206 2.3784
2.08 2.4259 2.4594 2.4428
2.10 2.4535 2.4991 2.5088
2.12 2.4618 2.5393 2.5781
2.14 2.4535 2.5817 2.6521
2.16 2.4351 2.6298 2.7315
2.18 2.4157 2.6874 2.8162
2.20 2.4066 2.7572 2.9059
2.22 2.4191 2.8399 2.9997
2.24 2.4625 2.9336 3.0966
2.26 2.5417 3.0348 3.1952
2.28 2.6555 3.1393 3.2939
2.30 2.7961 3.2433 3.3914
2.32 2.9500 3.3442 3.4867
2.34 3.1010 3.4402 3.5797
2.36 3.2338 3.5304 3.6715
2.38 3.3372 3.6144 3.7638
2.40 3.4073 3.6919 3.8594
2.42 3.4478 3.7630 3.9609
2.44 3.4686 3.8283 4.0702
2.46 3.4831 3.8888 4.1877
2.48 3.5048 3.9465 4.3116
2.50 3.5445 4.0035 4.4381
2.52 3.6084 4.0628 4.5625
2.54 3.6982 4.1276 4.6794
2.56 3.8114 4.2011 4.7846
2.58 3.9429 4.2858 4.8752
2.60 4.0858 4.3828 4.9504
2.62 4.2334 4.4915 5.0114
2.64 4.3802 4.6090 5.0616
2.66 4.5224 4.7311 5.1052
2.68 4.6584 4.8525 5.1466
2.70 4.7873 4.9678 5.1893
2.72 4.9080 5.0717 5.2350
2.74 5.0177 5.1604 5.2839
2.76 5.1128 5.2323 5.3351
2.78 5.1895 5.2879 5.3869
2.80 5.2465 5.3303 5.4381
2.82 5.2856 5.3637 5.4877
2.84 5.3119 5.3928 5.5351
2.86 5.3319 5.4214 5.5799
2.88 5.3520 5.4520 5.6221
2.90 5.3765 5.4860 5.6613
2.92 5.4068 5.5236 5.6975
2.94 5.4430 5.5644 5.7309
2.96 5.4841 5.6078 5.7617
2.98 5.5299 5.6527 5.7905
3.00 5.5807 5.6985 5.8178
3.02 5.6365 5.7444 5.8443
3.04 5.6955 5.7895 5.8703
3.06 5.7531 5.8324 5.8959
3.08 5.8015 5.8710 5.9215
3.10 5.8329 5.9033 5.9473
3.12 5.8427 5.9276 5.9739
3.14 5.8332 5.9435 6.0012
3.16 5.8144 5.9526 6.0286
3.18 5.8021 5.9576 6.0543
3.20 5.8115 5.9619 6.0752
3.22 5.8516 5.9682 6.0880
3.24 5.9204 5.9778 6.0906
3.26 6.0049 5.9900 6.0830
3.28 6.0852 6.0027 6.0684
3.30 6.1419 6.0136 6.0518
3.32 6.1628 6.0213 6.0385
3.34 6.1471 6.0261 6.0328
3.36 6.1050 6.0303 6.0364
3.38 6.0534 6.0374 6.0480
3.40 6.0100 6.0508 6.0646
3.42 5.9868 6.0728 6.0820
3.44 5.9872 6.1040 6.0962
3.46 6.0058 6.1428 6.1043
3.48 6.0316 6.1861 6.1054
3.50 6.0526 6.2298 6.1007
3.52 6.0600 6.2697 6.0926
3.54 6.0515 6.3020 6.0850
3.56 6.0317 6.3242 6.0812
3.58 6.0104 6.3353 6.0833
3.60 5.9995 6.3362 6.0919
3.62 6.0085 6.3294 6.1057
3.64 6.0418 6.3184 6.1224
3.66 6.0966 6.3070 6.1397
3.68 6.1630 6.2988 6.1562
3.70 6.2266 6.2961 6.1718
3.72 6.2722 6.3004 6.1874
3.74 6.2884 6.3118 6.2040
3.76 6.2705 6.3292 6.2224
3.78 6.2224 6.3503 6.2421
3.80 6.1558 6.3725 6.2623
3.82 6.0867 6.3934 6.2817
3.84 6.0313 6.4112 6.2997
3.86 6.0011 6.4246 6.3165
3.88 5.9993 6.4333 6.3335
3.90 6.0211 6.4375 6.3522
3.92 6.0556 6.4373 6.3742
3.94 6.0898 6.4333 6.4000
3.96 6.1133 6.4264 6.4285
3.98 6.1201 6.4185 6.4571
4.00 6.1099 6.4117 6.4823
4.02 6.0866 6.4079 6.5007
4.04 6.0574 6.4085 6.5108
4.06 6.0307 6.4139 6.5134
4.08 6.0159 6.4237 6.5120
4.10 6.0210 6.4373 6.5121
4.12 6.0516 6.4545 6.5189
4.14 6.1088 6.4753 6.5362
4.16 6.1889 6.4997 6.5649
4.18 6.2835 6.5273 6.6028
4.20 6.3816 6.5568 6.6451
4.22 6.4712 6.5864 6.6862
4.24 6.5423 6.6138 6.7213
4.26 6.5884 6.6375 6.7473
4.28 6.6070 6.6564 6.7637
4.30 6.6005 6.6711 6.7717
4.32 6.5751 6.6832 6.7741
4.34 6.5395 6.6951 6.7738
4.36 6.5035 6.7096 6.7736
4.38 6.4767 6.7290 6.7757
4.40 6.4672 6.7546 6.7823
4.42 6.4804 6.7858 6.7946
4.44 6.5176 6.8205 6.8133
4.46 6.5762 6.8562 6.8376
4.48 6.6492 6.8902 6.8653
4.50 6.7276 6.9207 6.8935
4.52 6.8023 6.9467 6.9193
4.54 6.8663 6.9683 6.9406
4.56 6.9162 6.9859 6.9568
4.58 6.9515 7.0001 6.9686
4.60 6.9736 7.0114 6.9775
4.62 6.9845 7.0206 6.9851
4.64 6.9854 7.0287 6.9925
4.66 6.9768 7.0366 7.0000
4.68 6.9596 7.0452 7.0074
4.70 6.9355 7.0552 7.0143
4.72 6.9084 7.0662 7.0209
4.74 6.8836 7.0774 7.0277
4.76 6.8676 7.0877 7.0359
4.78 6.8662 7.0958 7.0465
4.80 6.8830 7.1014 7.0601
4.82 6.9180 7.1050 7.0764
4.84 6.9675 7.1081 7.0940
4.86 7.0251 7.1122 7.1113
4.88 7.0839 7.1183 7.1266
4.90 7.1389 7.1269 7.1392
4.92 7.1882 7.1375 7.1490
4.94 7.2324 7.1496 7.1571
4.96 7.2734 7.1628 7.1649
4.98 7.3124 7.1772 7.1738
5.00 7.3484 7.1933 7.1848
5.02 7.3785 7.2111 7.1980
5.04 7.3982 7.2295 7.2127
5.06 7.4034 7.2465 7.2270
5.08 7.3921 7.2596 7.2390
5.10 7.3650 7.2666 7.2462
5.12 7.3260 7.2669 7.2467
5.14 7.2814 7.2609 7.2397
5.16 7.2377 7.2509 7.2259
5.18 7.2002 7.2396 7.2080
5.20 7.1713 7.2299 7.1898
5.22 7.1499 7.2243 7.1753
```

Each is summed from zero, a row standing for 0.01 eV on either side, and the table gives the photon energy by which the area reaches each value. Areas are used since the mesh leaves spikes in the curve itself.

| Area under ε₂ from zero (eV) | Reached at rest by (eV) | At 300 K, pattern 1 (eV) | At 300 K, pattern 2 (eV) | Shift (meV) |
| --- | --- | --- | --- | --- |
| 0.01 | 1.352 | 1.194 | 1.296 | −107 ± 51 |
| 0.03 | 1.494 | 1.332 | 1.434 | −111 ± 51 |
| 0.1 | 1.671 | 1.506 | 1.611 | −113 ± 52 |
| 0.3 | 1.890 | 1.701 | 1.797 | −141 ± 48 |
| 1 | 2.206 | 2.041 | 2.137 | −117 ± 48 |
| 3 | 2.756 | 2.633 | 2.652 | −113 ± 10 |

The area in each window, in eV, shows how the motion changes the absorption there.

| Window (eV) | At rest | At 300 K |
| --- | --- | --- |
| 0.5 to 1.0 | 0.0000 | 0.0001 ± 0.0001 |
| 1.0 to 1.5 | 0.0311 | 0.0724 ± 0.0239 |
| 1.5 to 2.0 | 0.4766 | 0.7138 ± 0.0922 |
| 2.0 to 2.5 | 1.3931 | 1.5647 ± 0.0304 |
| 2.5 to 3.0 | 2.4057 | 2.5715 ± 0.0693 |
| 3.0 to 3.5 | 2.9627 | 3.0003 ± 0.0109 |
| 3.5 to 4.0 | 3.0500 | 3.1470 ± 0.0313 |
| 4.0 to 4.5 | 3.1848 | 3.3235 ± 0.0162 |
| 4.5 to 5.0 | 3.4988 | 3.5297 ± 0.0060 |

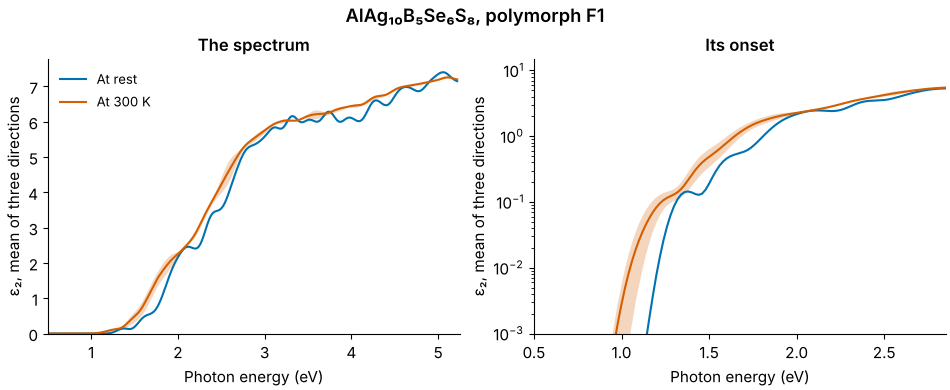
The imaginary part of the permittivity in a supercell of 90 atoms, at rest and displaced as at 300 K, on a linear and a logarithmic scale. The shading spans the two pairs of arrangements. Both curves have the same Gaussian smearing of 0.1 eV.

### Limits

The mesh's least gap at rest is 1.25 eV, against 1.21 eV at the wave vectors where the gap's shift is followed. A mesh this coarse can leave false peaks in either curve, and no finer one was tried.

The smallest areas can follow the smearing's tail and each arrangement's outermost levels, whose least gaps on the mesh are 1.12, 1.10, 1.22 and 1.16 eV. Those depend on the supercell's size, so these shifts aren't the gap's.

Electrons and holes don't interact, the gap is that of r²SCAN+rVV10, and spin–orbit coupling, thermal expansion and polar waves longer than the supercell are left out.

The bars are half the difference between two pairs of arrangements, and at least one in the last digit. They cover sampling alone, and two pairs can agree by chance.

The displacements are those of PET-MAD's harmonic phonons, and DFT's restoring work on them is 1.19 times the harmonic one.

### Wall time and hardware

VASP, r²SCAN+rVV10, self-consistent density and optical spectrum of a supercell of 90 atoms: a median of 73 min of wall time each (39 to 77 over 5 runs, to the nearest minute), on 60 virtual x86-64 CPUs of shared hosts, with one rank on each or on every other one
